# Raman spectrum: Ba12Mg7Be2As6Cl24, polymorph F1

The nominal charges in Ba12Mg7Be2As6Cl24 are Ba +2, Mg +2, Be +2, As -3 and Cl -1.

The state of this polymorph that was run is F1-1.

## The Raman tensors

A vibration scatters light if it changes the polarisability. The modes are from r²SCAN+rVV10. Third-order perturbation theory in r²SCAN, in our DFT code, gives how a shift of each atom changes the cell's polarisability. It also gives an estimate of its own error.

It returned these slopes of the polarisability in Å², for a shift of each atom along each axis, and 0.282 Å² as its estimate of any one's error. They were then made to sum to zero over the atoms, and averaged over the symmetry.

| Atom | Shift | xx | yy | zz | yz | xz | xy |
| --- | --- | --- | --- | --- | --- | --- | --- |
| Be1 | x | 6.7239 | 8.6786 | -0.1660 | 0.2393 | 1.0320 | 0.6897 |
| Be1 | y | 2.2068 | -1.3049 | -0.4946 | 1.2821 | 0.0398 | 0.7660 |
| Be1 | z | 2.8774 | 1.9830 | 1.3050 | -1.1624 | -0.3347 | 0.6484 |
| Be2 | x | -5.6270 | -6.0326 | 0.1929 | 0.2760 | -0.9007 | 1.4145 |
| Be2 | y | -5.6010 | -3.4242 | -0.8620 | -1.1009 | -0.0805 | 1.9900 |
| Be2 | z | 1.3707 | -0.6319 | -0.5611 | 0.4448 | 0.3137 | -0.7537 |
| Mg1 | x | -9.0478 | -3.5456 | -0.5712 | -0.0965 | 1.1853 | -1.8734 |
| Mg1 | y | -0.9366 | -3.3133 | -0.7945 | 1.2526 | 0.3410 | -1.1406 |
| Mg1 | z | 8.7951 | 6.6727 | 5.7756 | -1.1414 | 0.6590 | -0.1816 |
| Mg2 | x | -2.2870 | -3.2433 | 0.0792 | 0.0857 | -0.6482 | 0.9078 |
| Mg2 | y | 5.8341 | 2.8079 | 0.2717 | -0.7627 | 0.4813 | -3.4227 |
| Mg2 | z | -8.9781 | -6.1455 | -4.2926 | 0.1770 | -0.7034 | 3.4843 |
| Mg3 | x | -2.2460 | -4.3109 | -0.4081 | 0.5140 | -1.1945 | -2.1463 |
| Mg3 | y | -1.8084 | -10.4875 | -0.1004 | -1.3325 | 0.7430 | -2.0102 |
| Mg3 | z | -7.1769 | -5.2960 | -4.4236 | -0.1201 | -0.3594 | 0.7393 |
| Mg4 | x | 1.5942 | 0.2331 | 0.3163 | 0.3509 | -0.0159 | 1.4205 |
| Mg4 | y | 9.9888 | 6.5180 | 1.5805 | 0.3825 | 1.0006 | 1.1401 |
| Mg4 | z | 4.7025 | 4.6019 | 3.3454 | -0.1681 | 0.0639 | 1.6165 |
| Mg5 | x | 0.2272 | 0.8082 | -0.1854 | -0.8603 | -0.3650 | -1.5407 |
| Mg5 | y | -4.9976 | -3.1662 | -0.9123 | 0.0944 | -1.1753 | -2.0773 |
| Mg5 | z | -5.1274 | -1.9247 | -2.4265 | 0.1009 | -0.2169 | -2.2624 |
| Mg6 | x | 13.9265 | 3.8904 | 0.9192 | 0.0889 | -0.3035 | -0.5633 |
| Mg6 | y | 2.6273 | 4.6904 | 0.4879 | -0.4793 | 0.1900 | -0.3907 |
| Mg6 | z | -8.6835 | -7.0515 | -4.7553 | 0.4155 | -0.4550 | 0.8089 |
| Mg7 | x | -1.3052 | -0.6094 | -0.7431 | -0.1859 | 1.8997 | 2.4716 |
| Mg7 | y | 2.2103 | 9.2016 | 0.6544 | 1.1352 | -0.8312 | 1.7327 |
| Mg7 | z | 10.0835 | 6.4412 | 5.7621 | -0.0868 | 0.3609 | -1.1182 |
| Cl1 | x | -2.0182 | -1.3404 | -1.6364 | 0.7683 | -0.4840 | 0.6058 |
| Cl1 | y | 0.2476 | 0.7822 | 0.1192 | -0.9313 | 0.8366 | -0.7961 |
| Cl1 | z | -2.2654 | -3.4564 | -0.7526 | -0.0737 | -1.3735 | 1.3614 |
| Cl2 | x | 1.2160 | -1.9301 | 1.7403 | -1.3026 | -0.2091 | 0.2682 |
| Cl2 | y | 1.5308 | 1.7197 | -0.4092 | -0.4876 | -1.5549 | -1.9688 |
| Cl2 | z | -0.7501 | -0.0462 | -1.1654 | -0.1697 | 1.3223 | -1.0709 |
| Cl3 | x | -0.3237 | 1.3331 | -1.7324 | 2.1730 | 0.2958 | -0.0116 |
| Cl3 | y | -0.0464 | -0.2703 | 0.0627 | 0.2473 | 2.1459 | 1.4456 |
| Cl3 | z | -0.0105 | 0.1419 | -0.0647 | -0.2375 | -1.6442 | 1.8397 |
| Cl4 | x | -0.3932 | -1.5047 | 1.9079 | -2.1245 | 0.1382 | 0.0391 |
| Cl4 | y | 0.2346 | 0.1682 | -0.2169 | -0.1752 | -2.2480 | -1.3386 |
| Cl4 | z | 0.0386 | -0.2942 | -0.3012 | -0.1206 | 1.7992 | -1.6452 |
| Cl5 | x | -0.5971 | 1.4983 | -1.6941 | 2.0922 | -0.0706 | 0.0739 |
| Cl5 | y | 0.1880 | 0.2601 | -0.1522 | -0.2763 | 2.0343 | 1.5442 |
| Cl5 | z | -0.2933 | -0.3592 | -0.1335 | -0.1681 | -1.6686 | 1.8176 |
| Cl6 | x | 2.8539 | 1.5991 | -1.9260 | 1.8497 | 0.6383 | -0.2639 |
| Cl6 | y | 0.7499 | 0.1394 | -0.7985 | -0.1974 | 2.0033 | 1.0786 |
| Cl6 | z | -0.3922 | -0.0653 | -0.4981 | -0.2320 | -1.6482 | 1.9526 |
| Cl7 | x | 0.3668 | 2.3779 | -0.4722 | 1.3614 | 1.0257 | -0.0808 |
| Cl7 | y | 0.4340 | 1.7108 | 0.4655 | 0.9304 | 0.6482 | 1.2016 |
| Cl7 | z | -0.4228 | 2.8266 | 1.4579 | 1.0521 | -1.0616 | 1.2547 |
| Cl8 | x | -0.5158 | -1.1335 | 0.6787 | -1.1522 | -0.5244 | -0.4790 |
| Cl8 | y | -0.6250 | -1.1675 | -0.4114 | -0.5714 | -0.5966 | -1.0553 |
| Cl8 | z | 0.3115 | -2.7123 | -1.6033 | -1.1119 | 0.9635 | -1.3926 |
| Cl9 | x | -0.1642 | 1.4299 | -1.7578 | 2.0678 | 0.3752 | 0.2148 |
| Cl9 | y | 0.2034 | 0.5191 | -0.2236 | 0.1696 | 2.0818 | 1.1860 |
| Cl9 | z | 0.5157 | -0.2952 | -0.3436 | -0.1038 | -1.5199 | 1.5807 |
| Cl10 | x | -2.2665 | 1.5255 | -0.0858 | -0.0478 | 1.2634 | -0.1001 |
| Cl10 | y | -1.5536 | 1.4855 | -0.8600 | 1.0183 | -0.4303 | 0.6777 |
| Cl10 | z | 5.1335 | 2.6512 | 2.2307 | -0.3759 | -0.2185 | -0.3738 |
| Cl11 | x | 0.4077 | 1.4596 | -1.9308 | 2.0967 | 0.1763 | -0.0118 |
| Cl11 | y | 0.1475 | 0.2305 | -0.2952 | -0.1368 | 2.2646 | 1.4586 |
| Cl11 | z | 0.0915 | -0.3092 | -0.3786 | -0.1684 | -1.5767 | 1.6399 |
| Cl12 | x | 0.0638 | 1.4991 | -1.7237 | 1.9082 | -0.3355 | 0.3958 |
| Cl12 | y | -0.1828 | -0.6028 | 0.0555 | -0.1806 | 2.0577 | 0.8890 |
| Cl12 | z | 0.2332 | 0.3454 | 0.3567 | 0.0064 | -1.7574 | 1.8263 |
| Cl13 | x | -0.4455 | -1.4774 | 1.6342 | -1.8531 | -0.7158 | -0.1385 |
| Cl13 | y | -0.4615 | -0.6404 | 0.2872 | -0.1301 | -2.0305 | -1.1509 |
| Cl13 | z | -0.4246 | 0.2855 | 0.7356 | 0.0576 | 1.5310 | -1.8043 |
| Cl14 | x | 0.2358 | -1.2330 | 1.6140 | -2.0211 | 0.6921 | -0.2312 |
| Cl14 | y | -0.0115 | 0.2253 | -0.3821 | 0.1115 | -2.2689 | -1.0195 |
| Cl14 | z | -0.0269 | -0.1442 | -0.9584 | -0.3321 | 1.7600 | -2.0607 |
| Cl15 | x | -0.6385 | -0.2479 | -0.5145 | 0.0316 | 1.7008 | -0.4681 |
| Cl15 | y | -1.3471 | -0.1305 | -0.2808 | 0.9126 | 0.3068 | 0.3329 |
| Cl15 | z | 1.7133 | 2.2251 | 1.9928 | 0.2266 | -0.6508 | -0.4887 |
| Cl16 | x | -0.9734 | -1.9589 | 2.0941 | -1.8488 | 0.4726 | -0.1023 |
| Cl16 | y | 1.0396 | 0.6390 | -0.7743 | -0.2842 | -2.1501 | -1.8666 |
| Cl16 | z | -1.2419 | -0.5670 | -0.6971 | -0.4320 | 2.1931 | -1.7927 |
| Cl17 | x | 1.7878 | -0.5654 | 0.4475 | -0.1704 | -1.0964 | 0.2619 |
| Cl17 | y | 1.5164 | -1.2587 | 1.0102 | -1.0410 | 0.2703 | -0.9556 |
| Cl17 | z | -3.9865 | -1.8974 | -1.2799 | 1.0618 | 0.3245 | -0.1675 |
| Cl18 | x | -0.4601 | -1.5119 | 2.0428 | -2.1617 | -0.0557 | 0.0301 |
| Cl18 | y | -0.0490 | 0.1881 | -0.1530 | 0.2193 | -2.3202 | -1.4025 |
| Cl18 | z | -0.1223 | -0.1097 | 0.0534 | -0.1950 | 1.8167 | -1.6997 |
| Cl19 | x | 0.2833 | 1.5607 | -1.8973 | 2.1122 | -0.0845 | -0.0781 |
| Cl19 | y | -0.2144 | -0.0721 | 0.3772 | 0.1586 | 2.2681 | 1.4166 |
| Cl19 | z | -0.1384 | -0.0463 | 0.6167 | 0.1977 | -1.5889 | 1.6170 |
| Cl20 | x | 0.2700 | -1.4202 | 1.7253 | -2.0673 | -0.1801 | -0.0849 |
| Cl20 | y | -0.1430 | 0.0147 | 0.1107 | -0.1814 | -2.1099 | -1.4046 |
| Cl20 | z | -0.1993 | -0.1881 | 0.1015 | 0.2262 | 1.7860 | -1.9054 |
| Cl21 | x | 0.4346 | 1.1261 | -1.8692 | 1.9691 | -0.2458 | -0.2723 |
| Cl21 | y | -0.3526 | 0.4741 | 0.5626 | 0.2458 | 2.2239 | 1.4328 |
| Cl21 | z | -0.0060 | -0.5978 | 1.1191 | 0.4784 | -2.0941 | 1.8348 |
| Cl22 | x | 0.4619 | -1.2697 | 1.6575 | -2.2101 | 0.1126 | 0.0125 |
| Cl22 | y | -0.2457 | -0.2183 | -0.2716 | 0.3193 | -2.0110 | -1.3750 |
| Cl22 | z | 0.1326 | 0.1314 | -0.6235 | -0.5253 | 1.6363 | -1.9381 |
| Cl23 | x | -2.1831 | -1.2511 | 2.1138 | -1.9333 | -0.4967 | 0.3586 |
| Cl23 | y | -0.2413 | 0.5115 | 0.6900 | -0.1865 | -1.9688 | -1.0069 |
| Cl23 | z | 0.3958 | -0.6842 | 1.0024 | 0.3503 | 1.6808 | -1.7427 |
| Cl24 | x | -0.9218 | -0.8602 | 0.2587 | 0.2875 | -2.0784 | 0.6204 |
| Cl24 | y | 0.8118 | -0.4877 | 0.5544 | -0.6265 | -0.2767 | -0.0573 |
| Cl24 | z | -1.9507 | -1.7803 | -1.1847 | -0.3319 | 1.0166 | 0.1031 |
| As1 | x | 2.5959 | -1.2239 | 0.3876 | 0.0209 | -1.0153 | -6.2383 |
| As1 | y | -6.2137 | 8.1186 | 0.7006 | 1.3178 | -0.7819 | -0.7802 |
| As1 | z | 1.3781 | 3.7507 | 2.4647 | 2.1829 | -0.0728 | 1.7704 |
| As2 | x | -2.5113 | 3.3618 | -1.6359 | -0.1208 | 0.9600 | -1.8123 |
| As2 | y | -2.6642 | 2.6307 | -0.5222 | 0.3708 | 0.1480 | 7.6568 |
| As2 | z | 0.6288 | -2.9187 | -3.6916 | -0.6214 | -2.6138 | -0.5967 |
| As3 | x | -2.3280 | 2.6668 | 0.8015 | 0.2573 | 1.4559 | 3.1952 |
| As3 | y | 3.5466 | -2.2968 | -0.2875 | -0.9857 | 0.5696 | 1.0315 |
| As3 | z | 0.8197 | -2.0291 | -0.6819 | -0.8741 | 1.8544 | -0.7041 |
| As4 | x | 13.2754 | 6.2080 | 1.4104 | 0.0634 | -2.9580 | -2.3879 |
| As4 | y | 2.4788 | 14.4915 | 1.4858 | -0.4185 | 0.1457 | 5.2767 |
| As4 | z | -10.9887 | -4.7109 | -5.4058 | 1.3052 | 1.8604 | 2.6448 |
| As5 | x | 3.2899 | 0.4718 | 1.4881 | -0.7336 | -0.1735 | 1.1584 |
| As5 | y | -6.8582 | -13.0577 | -1.2129 | 0.2134 | -0.9751 | -1.6799 |
| As5 | z | 8.2235 | 7.9774 | 5.3737 | -0.5472 | 1.5008 | -2.5471 |
| As6 | x | -11.8789 | -6.6009 | -1.8606 | -1.0128 | 2.8576 | 4.5863 |
| As6 | y | 1.9177 | -13.5832 | -1.0489 | 0.2426 | -0.4812 | -6.2726 |
| As6 | z | 6.9005 | 3.4168 | 4.9030 | -0.6209 | -2.2432 | -2.1325 |
| Ba1 | x | 0.1229 | -0.2273 | 0.0445 | -0.1891 | -0.1433 | 0.1132 |
| Ba1 | y | 0.2951 | 0.0437 | -0.2155 | -0.1535 | -0.0451 | -0.0976 |
| Ba1 | z | -0.3269 | 0.4352 | -0.2452 | -0.3055 | -0.1708 | -0.0201 |
| Ba2 | x | 1.0779 | 0.5420 | -0.2139 | 0.0836 | -0.6281 | -0.1993 |
| Ba2 | y | 0.4500 | -0.5814 | 0.6070 | -0.0555 | -0.0194 | 0.2204 |
| Ba2 | z | -0.3660 | 0.3007 | 0.9645 | 0.9203 | -0.5159 | -0.3241 |
| Ba3 | x | 2.0778 | 1.4911 | -0.5313 | 0.1879 | 0.7890 | 0.0586 |
| Ba3 | y | 0.8765 | 0.2972 | -0.2253 | 0.3105 | 0.3805 | 1.2505 |
| Ba3 | z | 2.5677 | 1.1404 | -0.0152 | -0.1167 | -0.1970 | 0.3046 |
| Ba4 | x | -8.9050 | 0.2969 | 0.4293 | -0.0470 | 0.0983 | 2.0502 |
| Ba4 | y | 1.3751 | -0.1786 | 1.8549 | -1.0820 | -0.0531 | 0.1284 |
| Ba4 | z | 2.0423 | -2.5964 | -5.0863 | 0.6551 | 0.5938 | -2.0611 |
| Ba5 | x | -0.2229 | -0.1349 | -0.0249 | -0.2044 | -0.1024 | -0.0202 |
| Ba5 | y | -0.1643 | 0.0176 | 0.6108 | 0.1413 | -0.0750 | -0.1099 |
| Ba5 | z | 0.0473 | 0.0124 | -0.0013 | 0.2979 | -0.1025 | 0.1389 |
| Ba6 | x | -0.2356 | -0.0221 | 0.2049 | -0.0329 | 0.0516 | -0.0459 |
| Ba6 | y | -0.5075 | -0.8580 | 0.6810 | 0.1200 | -0.0169 | 0.0936 |
| Ba6 | z | 0.2403 | 0.2843 | 0.2811 | 0.5096 | -0.0458 | 0.1021 |
| Ba7 | x | 0.2467 | -2.3264 | -0.3151 | 0.3300 | -2.9666 | 0.9545 |
| Ba7 | y | -1.6394 | 0.2217 | 0.9074 | -0.7946 | 0.2875 | -0.6347 |
| Ba7 | z | -6.2071 | -3.8711 | -1.8742 | 1.1708 | -1.0090 | 0.6495 |
| Ba8 | x | 2.0966 | 1.8788 | -0.5590 | -0.0323 | 2.7435 | -0.5992 |
| Ba8 | y | 0.9328 | -0.9655 | -0.7756 | 0.8399 | -0.0207 | 0.7028 |
| Ba8 | z | 2.7326 | 1.8180 | 0.2905 | -0.8977 | 0.4478 | -0.2984 |
| Ba9 | x | 0.2313 | -0.0775 | 0.0893 | -0.0872 | -0.1066 | -0.0108 |
| Ba9 | y | 0.3363 | 0.0600 | -0.3990 | -0.0592 | -0.2878 | -0.1338 |
| Ba9 | z | 0.1075 | 0.1925 | 0.4236 | 0.2072 | 0.0734 | 0.0325 |
| Ba10 | x | 0.2750 | 0.1984 | 0.1602 | 0.3899 | 0.3533 | 0.1001 |
| Ba10 | y | -0.4900 | 0.2506 | -0.4893 | 0.1348 | 0.1111 | 0.0431 |
| Ba10 | z | 0.8201 | 0.9574 | -0.4526 | -0.4499 | 0.1985 | 0.1472 |
| Ba11 | x | -2.2982 | -0.4122 | 0.7046 | 0.1937 | -1.1463 | -0.0054 |
| Ba11 | y | -0.1028 | 0.5477 | 1.3968 | -0.7247 | 0.3875 | -1.0534 |
| Ba11 | z | -1.8557 | -2.0422 | 0.1158 | 1.1590 | 0.8521 | -0.1293 |
| Ba12 | x | 4.6515 | 0.3365 | -0.6882 | 0.6962 | -1.0722 | -2.2362 |
| Ba12 | y | -4.7222 | -0.9000 | -1.9651 | 1.1846 | 0.8422 | 0.5050 |
| Ba12 | z | -0.9620 | 4.1795 | 3.2261 | -1.5130 | -0.7664 | 1.2960 |

Summing over the atoms with a mode's eigenvector, over the roots of the masses, gives its Raman tensor, in Å²/√amu. A degenerate mode has one for each partner.

| cm⁻¹ | Symmetry | xx | yy | zz | yz | xz | xy |
| --- | --- | --- | --- | --- | --- | --- | --- |
| 28.7 | A | -0.219 | 0.053 | -0.013 | 0.078 | -0.011 | 0.108 |
| 30.7 | A | 0.491 | 0.096 | -0.062 | -0.008 | -0.038 | -0.170 |
| 32.5 | A | 0.037 | 0.039 | 0.063 | 0.026 | 0.023 | 0.033 |
| 34.1 | A | 0.321 | 0.098 | -0.014 | -0.094 | 0.007 | -0.122 |
| 38.6 | A | -0.213 | -0.054 | 0.109 | 0.059 | -0.066 | -0.034 |
| 40.8 | A | 0.050 | 0.045 | 0.049 | 0.005 | 0.015 | -0.022 |
| 41.8 | A | -0.023 | 0.013 | 0.094 | -0.025 | -0.070 | 0.039 |
| 45.1 | A | -0.022 | 0.082 | 0.187 | -0.011 | 0.035 | 0.169 |
| 46.9 | A | -0.094 | 0.092 | -0.050 | 0.019 | 0.046 | 0.007 |
| 50.1 | A | -0.152 | 0.086 | 0.047 | -0.077 | 0.058 | 0.045 |
| 51.3 | A | 0.139 | -0.182 | -0.096 | 0.038 | -0.013 | 0.006 |
| 53.9 | A | -0.034 | -0.024 | 0.207 | -0.004 | -0.044 | 0.013 |
| 54.5 | A | 0.089 | 0.106 | 0.068 | 0.039 | -0.016 | 0.076 |
| 55.2 | A | -0.003 | -0.031 | -0.027 | 0.009 | -0.033 | -0.007 |
| 56.1 | A | -0.112 | 0.074 | -0.122 | -0.024 | 0.049 | -0.038 |
| 56.5 | A | 0.000 | 0.082 | -0.047 | -0.031 | 0.092 | 0.115 |
| 58.0 | A | -0.111 | 0.119 | 0.088 | 0.023 | 0.020 | 0.258 |
| 58.9 | A | 0.035 | 0.120 | 0.084 | -0.035 | -0.090 | 0.063 |
| 61.6 | A | 0.070 | 0.017 | 0.085 | -0.034 | 0.041 | -0.020 |
| 62.8 | A | 0.040 | 0.007 | 0.083 | 0.059 | -0.032 | 0.101 |
| 65.1 | A | -0.036 | -0.068 | 0.030 | -0.091 | 0.028 | -0.023 |
| 65.5 | A | 0.035 | -0.109 | -0.058 | -0.056 | -0.123 | -0.052 |
| 66.4 | A | 0.074 | -0.050 | -0.026 | -0.019 | 0.031 | 0.049 |
| 67.3 | A | 0.328 | 0.134 | -0.024 | 0.026 | -0.132 | 0.143 |
| 70.1 | A | 0.079 | -0.114 | -0.038 | 0.038 | -0.013 | 0.007 |
| 71.0 | A | 0.115 | -0.238 | -0.178 | -0.013 | -0.018 | -0.054 |
| 72.4 | A | -0.149 | 0.018 | -0.064 | -0.014 | 0.046 | 0.049 |
| 72.8 | A | 0.175 | 0.179 | 0.058 | -0.031 | -0.008 | -0.069 |
| 73.4 | A | 0.033 | 0.157 | 0.196 | -0.050 | 0.048 | -0.034 |
| 74.0 | A | -0.337 | -0.166 | -0.009 | 0.024 | 0.013 | 0.010 |
| 76.3 | A | -0.319 | -0.386 | -0.148 | 0.070 | -0.097 | 0.138 |
| 78.4 | A | 0.141 | 0.334 | 0.117 | -0.018 | -0.003 | 0.011 |
| 82.3 | A | 0.021 | -0.143 | -0.086 | -0.007 | -0.155 | -0.165 |
| 84.0 | A | 0.223 | 0.302 | 0.155 | 0.080 | 0.231 | -0.135 |
| 84.4 | A | 0.097 | 0.137 | 0.149 | 0.038 | 0.049 | 0.092 |
| 86.4 | A | -0.595 | -0.359 | -0.359 | 0.009 | 0.140 | 0.066 |
| 88.9 | A | -0.596 | -0.061 | -0.082 | -0.017 | 0.290 | -0.084 |
| 91.5 | A | -0.022 | 0.136 | 0.095 | -0.040 | 0.091 | 0.214 |
| 93.1 | A | -0.307 | 0.089 | 0.047 | -0.005 | 0.209 | 0.137 |
| 96.2 | A | -0.010 | 0.001 | -0.012 | -0.013 | 0.129 | 0.103 |
| 96.6 | A | -0.098 | -0.270 | -0.097 | 0.093 | -0.065 | 0.021 |
| 98.4 | A | -0.794 | -0.343 | -0.257 | 0.010 | 0.168 | 0.201 |
| 99.2 | A | 0.116 | -0.012 | -0.001 | 0.048 | -0.101 | -0.193 |
| 100.3 | A | -0.264 | -0.041 | 0.032 | 0.082 | -0.077 | -0.289 |
| 101.6 | A | 0.072 | 0.162 | 0.142 | 0.009 | 0.168 | 0.156 |
| 102.9 | A | 0.532 | 0.508 | 0.225 | 0.056 | 0.070 | 0.000 |
| 104.3 | A | -0.276 | -0.002 | -0.083 | 0.010 | 0.060 | 0.009 |
| 105.7 | A | 0.090 | -0.277 | -0.223 | 0.025 | -0.011 | -0.073 |
| 106.7 | A | -0.569 | -0.584 | -0.171 | -0.052 | -0.057 | 0.326 |
| 108.3 | A | 0.158 | 0.079 | 0.050 | -0.020 | 0.107 | 0.134 |
| 109.9 | A | 0.356 | 0.329 | 0.058 | 0.003 | 0.012 | -0.111 |
| 111.1 | A | -0.039 | 0.066 | 0.145 | -0.011 | -0.004 | 0.169 |
| 112.0 | A | 0.538 | 0.395 | 0.282 | -0.031 | 0.032 | -0.091 |
| 113.0 | A | 0.038 | -0.159 | -0.038 | -0.076 | 0.169 | -0.020 |
| 114.8 | A | -0.518 | -0.229 | -0.489 | 0.169 | 0.180 | 0.043 |
| 115.9 | A | -0.258 | -0.141 | 0.006 | -0.012 | -0.128 | 0.252 |
| 116.0 | A | -0.450 | -0.316 | -0.291 | 0.078 | 0.360 | 0.027 |
| 117.9 | A | 0.050 | 0.116 | 0.038 | -0.053 | -0.007 | -0.115 |
| 119.5 | A | 0.202 | 0.285 | 0.085 | 0.007 | 0.068 | 0.114 |
| 120.5 | A | -0.414 | -0.188 | -0.252 | 0.173 | -0.163 | 0.135 |
| 121.9 | A | -0.088 | 0.044 | -0.102 | -0.026 | -0.064 | -0.153 |
| 123.3 | A | -0.009 | 0.042 | 0.130 | -0.055 | -0.125 | 0.005 |
| 123.8 | A | -0.030 | 0.284 | 0.041 | 0.100 | 0.159 | -0.051 |
| 126.3 | A | 0.214 | -0.131 | 0.072 | -0.230 | 0.327 | -0.064 |
| 127.1 | A | -0.085 | -0.037 | -0.103 | 0.096 | -0.266 | 0.187 |
| 128.7 | A | 0.070 | -0.041 | 0.049 | 0.001 | -0.018 | 0.111 |
| 129.4 | A | 0.292 | -0.002 | 0.098 | -0.239 | 0.061 | 0.144 |
| 131.1 | A | 0.827 | 0.363 | 0.301 | -0.235 | 0.133 | -0.015 |
| 131.3 | A | -0.417 | -0.105 | -0.317 | 0.164 | 0.272 | 0.098 |
| 132.8 | A | -0.236 | -0.496 | -0.136 | -0.180 | 0.113 | -0.140 |
| 134.4 | A | -0.248 | 0.077 | -0.131 | 0.060 | -0.163 | -0.073 |
| 136.5 | A | -0.086 | -0.542 | 0.022 | 0.035 | 0.007 | -0.194 |
| 137.8 | A | 0.003 | 0.016 | 0.016 | 0.096 | 0.069 | -0.024 |
| 138.5 | A | -0.422 | -0.330 | -0.214 | 0.190 | 0.063 | 0.107 |
| 140.6 | A | 0.306 | 0.032 | 0.359 | -0.215 | 0.098 | -0.106 |
| 140.7 | A | -0.494 | -0.563 | -0.051 | -0.147 | -0.322 | 0.402 |
| 142.3 | A | 0.115 | 0.268 | -0.076 | 0.186 | -0.092 | -0.017 |
| 142.7 | A | 0.167 | 0.170 | -0.028 | -0.110 | -0.197 | 0.284 |
| 145.0 | A | -0.573 | -0.159 | 0.013 | 0.060 | -0.150 | 0.013 |
| 145.9 | A | -0.010 | 0.179 | -0.137 | -0.085 | 0.318 | -0.073 |
| 147.3 | A | -0.389 | -0.687 | 0.026 | -0.067 | 0.184 | 0.403 |
| 147.5 | A | -0.358 | 0.535 | -0.408 | 0.003 | 0.022 | 0.030 |
| 149.7 | A | -1.145 | -1.185 | -0.686 | 0.074 | 0.542 | -0.008 |
| 151.2 | A | 1.036 | 1.261 | 0.515 | -0.004 | 0.394 | 0.182 |
| 153.3 | A | -0.624 | -0.443 | -0.178 | -0.114 | 0.079 | -0.170 |
| 155.9 | A | 1.146 | 1.007 | 0.514 | 0.022 | -0.035 | -0.514 |
| 157.6 | A | 0.339 | 0.269 | 0.138 | -0.085 | -0.374 | -0.209 |
| 158.0 | A | 0.357 | 0.165 | 0.206 | -0.060 | 0.240 | 0.165 |
| 159.9 | A | 1.311 | 0.909 | 0.602 | 0.055 | -0.198 | -0.219 |
| 160.9 | A | 1.099 | 0.773 | 0.290 | 0.062 | -0.048 | 0.205 |
| 162.8 | A | 0.653 | 0.633 | 0.282 | -0.014 | -0.152 | -0.166 |
| 163.5 | A | -1.467 | -1.446 | -0.541 | -0.211 | 0.009 | -0.052 |
| 165.1 | A | 0.691 | 0.354 | 0.269 | 0.039 | 0.115 | -0.031 |
| 165.5 | A | -0.104 | -0.103 | 0.095 | 0.110 | -0.508 | 0.029 |
| 167.1 | A | 0.438 | 0.318 | 0.051 | -0.065 | -0.065 | -0.224 |
| 167.4 | A | 0.168 | 0.641 | 0.448 | -0.147 | 0.076 | 0.187 |
| 169.9 | A | -0.018 | 1.322 | -0.220 | 0.343 | 0.213 | 0.402 |
| 171.0 | A | -0.088 | -0.125 | -0.147 | -0.014 | -0.844 | -0.498 |
| 172.5 | A | -0.727 | 0.435 | 0.371 | -0.196 | -0.038 | 0.731 |
| 174.0 | A | 0.509 | 0.526 | 0.232 | 0.076 | 0.372 | 0.162 |
| 175.3 | A | 0.622 | 1.137 | 0.190 | 0.206 | -0.659 | -0.106 |
| 178.1 | A | 0.308 | 0.714 | -0.155 | 0.377 | -0.146 | 0.128 |
| 178.6 | A | 0.410 | 0.438 | 0.470 | -0.188 | 0.366 | -0.738 |
| 181.4 | A | 0.638 | -0.431 | 0.488 | -0.581 | -0.155 | -0.195 |
| 181.9 | A | -0.425 | -0.273 | -0.202 | 0.004 | -0.609 | 0.527 |
| 183.0 | A | -0.594 | -0.195 | 0.091 | -0.273 | -0.053 | 0.295 |
| 184.6 | A | 0.401 | 0.800 | -0.182 | 0.354 | 0.373 | -0.143 |
| 185.3 | A | 0.331 | 0.021 | -0.379 | 0.409 | -0.130 | -0.323 |
| 187.0 | A | -0.353 | -0.034 | -0.604 | 0.457 | 0.070 | -0.052 |
| 188.1 | A | 0.728 | 0.201 | 0.406 | -0.448 | -0.243 | -0.394 |
| 188.7 | A | 0.370 | 0.131 | 0.347 | -0.136 | -0.183 | 0.172 |
| 189.5 | A | 0.345 | 0.455 | 0.102 | 0.069 | -0.214 | 0.218 |
| 191.1 | A | 0.067 | 0.035 | 0.424 | -0.047 | -0.150 | -0.209 |
| 192.4 | A | 1.365 | 0.681 | 0.194 | 0.078 | -0.174 | -0.200 |
| 192.9 | A | -0.439 | -0.383 | -0.380 | 0.214 | 0.090 | -0.244 |
| 193.8 | A | -0.201 | 0.006 | -0.295 | 0.250 | -0.128 | -0.045 |
| 196.4 | A | -0.236 | 0.028 | 0.278 | 0.032 | 0.052 | 0.145 |
| 200.1 | A | -0.083 | -0.489 | -0.280 | 0.015 | 0.092 | -0.307 |
| 202.2 | A | -0.456 | -0.625 | 0.444 | 0.124 | -0.118 | -0.086 |
| 202.7 | A | 0.007 | 0.162 | 0.202 | -0.225 | -0.048 | -0.044 |
| 204.6 | A | -0.045 | -0.039 | -0.103 | 0.053 | -0.178 | 0.059 |
| 206.9 | A | -0.113 | -0.578 | 0.192 | -0.141 | -0.114 | 0.027 |
| 210.2 | A | 0.180 | -0.591 | -0.056 | -0.194 | -0.104 | -0.277 |
| 213.0 | A | 1.030 | -0.349 | -0.163 | 0.328 | -0.276 | -0.388 |
| 215.9 | A | -0.956 | -1.139 | 0.039 | -0.297 | 0.051 | -0.267 |
| 217.8 | A | -0.842 | -0.056 | 0.300 | 0.130 | 0.154 | 0.054 |
| 227.8 | A | -1.614 | -0.797 | -0.282 | -0.016 | 0.238 | -0.517 |
| 232.1 | A | 1.926 | 1.508 | 0.163 | 0.111 | -0.261 | 0.249 |
| 234.8 | A | 0.450 | 1.629 | -0.432 | 0.003 | 0.311 | 0.724 |
| 244.3 | A | 1.111 | 0.566 | -0.210 | 0.158 | -0.069 | -0.255 |
| 251.1 | A | 0.437 | 0.530 | 0.099 | 0.128 | 0.021 | 0.484 |
| 264.6 | A | -0.305 | -0.800 | -0.199 | -0.090 | -0.042 | 0.098 |
| 276.2 | A | -0.175 | 0.162 | -0.168 | 0.066 | 0.038 | -0.026 |
| 283.3 | A | -1.109 | 0.344 | -0.372 | 0.177 | -0.191 | 1.209 |
| 287.2 | A | -0.971 | 0.730 | 0.131 | 0.161 | -0.120 | -0.203 |
| 291.0 | A | 0.118 | -0.348 | -0.017 | -0.244 | -0.138 | -0.466 |
| 302.8 | A | 0.430 | -0.676 | -0.178 | -0.131 | 0.182 | -0.052 |
| 312.8 | A | -0.245 | -0.563 | -0.182 | 0.176 | -0.093 | -0.488 |
| 315.5 | A | 0.499 | 1.656 | 0.369 | -0.238 | 0.044 | 0.250 |
| 324.2 | A | 0.767 | 2.451 | 0.231 | -0.109 | 0.084 | -0.297 |
| 327.4 | A | -0.719 | 0.205 | -0.155 | 0.002 | 0.051 | 0.364 |
| 335.1 | A | -1.526 | -0.994 | -0.634 | -0.032 | -0.242 | -0.357 |
| 344.1 | A | 1.386 | 0.631 | 0.444 | -0.113 | 0.044 | -0.346 |
| 357.6 | A | -1.811 | -1.707 | -0.407 | 0.357 | -0.097 | 0.092 |
| 362.0 | A | 0.141 | -0.733 | 0.173 | -0.058 | 0.085 | -0.442 |
| 372.1 | A | -3.094 | -1.785 | -1.560 | 0.197 | -0.358 | -0.105 |
| 457.1 | A | -0.927 | -0.892 | 0.419 | 0.064 | -0.443 | 0.413 |
| 505.8 | A | 0.025 | -0.094 | 0.237 | -0.273 | -0.129 | -0.623 |
| 544.1 | A | 0.141 | -0.672 | -0.182 | 0.008 | 0.034 | 0.401 |
| 654.2 | A | -2.938 | -2.126 | -0.079 | -0.458 | -0.294 | 0.397 |

## The lines of a powder

A powder sees only a tensor's mean a and its anisotropy γ, summed in squares over any partners. The activity, here for each primitive cell, is 45a² + 7γ², and the depolarisation ratio is 3γ²/(45a² + 4γ²), which is 0.75 unless the mode keeps the whole symmetry. For the strongest line, at 31 cm⁻¹ (A), a² = 0.0306 and γ² = 0.3345 Å⁴/amu, so 45a² + 7γ² = 3.72. A line's area is the activity times (ν₀ − ν)⁴ (n + 1)/ν, where ν₀ is the laser's 18,797 cm⁻¹ and n is the mode's occupation, here 6.312 at 300 K. These modes include polar ones. Light that is sent straight back makes a wave along its own path, whose field mixes those modes and moves some of their scattering to other frequencies. So the waves were found for 300 directions, and each one's scattering was shared among the modes that it is made of, with a weight of 1/(1 + (Δ/15 cm⁻¹)⁴) for its distance Δ from each. That usually lowers a polar line's activity, and mixing can raise it. The depolarisation ratios are those of the plain tensors. For this line the activity that is seen becomes 3.76. As the share of the light that is sent straight back, this line's is 44.8 × 10⁻⁹ per cm and steradian.

| cm⁻¹ | Symmetry | a² | γ² | Activity (Å⁴/amu) | Activity seen | Depolarisation | Area (strongest = 100) | Kinetic energy and motion |
| --- | --- | --- | --- | --- | --- | --- | --- | --- |
| 28.7 | A | 0.0035 | 0.114 | 0.957 | 0.967 | 0.56 | 29.2 | Ba 54%, Cl 21%, As 18% |
| 30.7 | A | 0.0306 | 0.334 | 3.72 | 3.76 | 0.37 | 100.0 | Ba 75%, Cl 23% |
| 32.5 | A | 0.0022 | 0.0076 | 0.151 | 0.209 | 0.18 | 5.0 | Ba 42%, Cl 26%, As 23% |
| 34.1 | A | 0.0182 | 0.159 | 1.93 | 1.77 | 0.33 | 38.4 | Ba 45%, As 27%, Cl 19% |
| 38.6 | A | 0.0028 | 0.104 | 0.856 | 0.878 | 0.58 | 15.0 | Ba 56%, Cl 22%, As 16% |
| 40.8 | A | 0.0023 | 0.0023 | 0.120 | 0.120 | 0.06 | 1.8 | Ba 56%, Cl 34% |
| 41.8 | A | 0.0008 | 0.0318 | 0.258 | 0.287 | 0.59 | 4.2 | Ba 66%, Cl 29% |
| 45.1 | A | 0.0068 | 0.123 | 1.16 | 1.12 | 0.46 | 14.2 | Ba 62%, Cl 27% |
| 46.9 | A | 0.0003 | 0.0359 | 0.266 | 0.293 | 0.68 | 3.5 | Ba 78%, Cl 18% |
| 50.1 | A | 0 | 0.0832 | 0.584 | 0.589 | 0.75 | 6.1 | Ba 60%, Cl 25% |
| 51.3 | A | 0.0021 | 0.0878 | 0.711 | 0.737 | 0.59 | 7.3 | Ba 67%, Cl 17% |
| 53.9 | A | 0.0025 | 0.0621 | 0.547 | 0.537 | 0.52 | 4.9 | Ba 72%, Cl 19% |
| 54.5 | A | 0.0077 | 0.0236 | 0.512 | 0.497 | 0.16 | 4.4 | Ba 84% |
| 55.2 | A | 0.0004 | 0.0044 | 0.0500 | 0.168 | 0.36 | 1.5 | Ba 77%, Cl 19% |
| 56.1 | A | 0.0028 | 0.0497 | 0.476 | 0.552 | 0.46 | 4.6 | Ba 53%, Cl 28% |
| 56.5 | A | 0.0001 | 0.0808 | 0.572 | 0.686 | 0.74 | 5.7 | Ba 65%, Cl 29% |
| 58.0 | A | 0.0010 | 0.249 | 1.79 | 1.38 | 0.72 | 10.9 | Ba 54%, Cl 22%, As 18% |
| 58.9 | A | 0.0063 | 0.0451 | 0.598 | 0.796 | 0.29 | 6.1 | Ba 69% |
| 61.6 | A | 0.0033 | 0.0136 | 0.242 | 0.257 | 0.20 | 1.8 | Ba 66%, Cl 26% |
| 62.8 | A | 0.0019 | 0.0487 | 0.426 | 0.394 | 0.52 | 2.7 | Ba 74%, Cl 18% |
| 65.1 | A | 0.0006 | 0.0361 | 0.280 | 0.257 | 0.63 | 1.6 | Ba 66%, Cl 23% |
| 65.5 | A | 0.0019 | 0.0784 | 0.637 | 0.618 | 0.59 | 3.9 | Ba 51%, Cl 30% |
| 66.4 | A | 0 | 0.0240 | 0.168 | 0.203 | 0.75 | 1.2 | Ba 71%, Cl 19% |
| 67.3 | A | 0.0213 | 0.209 | 2.42 | 2.42 | 0.35 | 14.4 | Ba 63%, Cl 25% |
| 70.1 | A | 0.0006 | 0.0332 | 0.259 | 0.327 | 0.63 | 1.8 | Ba 70%, Cl 23% |
| 71.0 | A | 0.0101 | 0.117 | 1.28 | 1.13 | 0.38 | 6.1 | Ba 63%, Cl 25% |
| 72.4 | A | 0.0042 | 0.0349 | 0.433 | 0.659 | 0.32 | 3.4 | Ba 64%, Cl 24% |
| 72.8 | A | 0.0189 | 0.0315 | 1.07 | 0.990 | 0.10 | 5.1 | Ba 62%, Cl 20% |
| 73.4 | A | 0.0166 | 0.0396 | 1.02 | 1.39 | 0.13 | 7.0 | Ba 54%, Cl 27%, As 16% |
| 74.0 | A | 0.0292 | 0.0836 | 1.90 | 1.53 | 0.15 | 7.7 | Ba 52%, Cl 37% |
| 76.3 | A | 0.0811 | 0.145 | 4.66 | 4.90 | 0.10 | 23.2 | Ba 63%, Cl 32% |
| 78.4 | A | 0.0389 | 0.0437 | 2.05 | 1.81 | 0.07 | 8.1 | Ba 47%, Cl 26%, As 21% |
| 82.3 | A | 0.0048 | 0.175 | 1.44 | 1.36 | 0.57 | 5.6 | As 34%, Ba 32%, Cl 27% |
| 84.0 | A | 0.0514 | 0.250 | 4.06 | 3.51 | 0.23 | 13.9 | Cl 52%, Ba 37% |
| 84.4 | A | 0.0163 | 0.0387 | 1.00 | 1.58 | 0.13 | 6.2 | Ba 44%, Cl 39% |
| 86.4 | A | 0.192 | 0.127 | 9.52 | 10.3 | 0.04 | 38.9 | Cl 44%, Ba 41% |
| 88.9 | A | 0.0608 | 0.551 | 6.59 | 6.03 | 0.33 | 21.5 | Cl 40%, Ba 37%, As 17% |
| 91.5 | A | 0.0049 | 0.187 | 1.53 | 1.20 | 0.58 | 4.1 | Ba 50%, Cl 30%, As 15% |
| 93.1 | A | 0.0032 | 0.329 | 2.45 | 2.59 | 0.68 | 8.5 | Ba 54%, Cl 23%, As 18% |
| 96.2 | A | 0 | 0.0823 | 0.578 | 0.562 | 0.75 | 1.7 | Ba 62%, Cl 31% |
| 96.6 | A | 0.0240 | 0.0698 | 1.57 | 1.43 | 0.15 | 4.4 | Ba 51%, Cl 35% |
| 98.4 | A | 0.216 | 0.456 | 12.9 | 13.9 | 0.12 | 41.3 | Ba 31%, As 31%, Cl 30% |
| 99.2 | A | 0.0012 | 0.164 | 1.20 | 1.30 | 0.69 | 3.8 | Ba 47%, Cl 44% |
| 100.3 | A | 0.0082 | 0.360 | 2.89 | 2.22 | 0.60 | 6.4 | As 38%, Cl 26%, Ba 23% |
| 101.6 | A | 0.0156 | 0.165 | 1.86 | 2.19 | 0.36 | 6.1 | Cl 53%, Ba 42% |
| 102.9 | A | 0.178 | 0.112 | 8.79 | 6.50 | 0.04 | 17.8 | Ba 53%, Cl 37% |
| 104.3 | A | 0.0145 | 0.0709 | 1.15 | 1.89 | 0.23 | 5.1 | Cl 67%, Ba 22% |
| 105.7 | A | 0.0187 | 0.136 | 1.79 | 2.10 | 0.29 | 5.5 | Cl 43%, Ba 40% |
| 106.7 | A | 0.195 | 0.502 | 12.3 | 12.9 | 0.14 | 33.2 | Cl 46%, Ba 26%, As 23% |
| 108.3 | A | 0.0092 | 0.0985 | 1.10 | 1.22 | 0.37 | 3.0 | Cl 55%, Ba 39% |
| 109.9 | A | 0.0613 | 0.119 | 3.59 | 2.99 | 0.11 | 7.3 | Cl 49%, Ba 38% |
| 111.1 | A | 0.0033 | 0.111 | 0.929 | 1.30 | 0.56 | 3.1 | Cl 51%, As 22%, Ba 21% |
| 112.0 | A | 0.164 | 0.0803 | 7.95 | 8.35 | 0.03 | 19.7 | Cl 65%, Ba 19% |
| 113.0 | A | 0.0028 | 0.133 | 1.06 | 1.27 | 0.61 | 2.9 | Cl 64%, Ba 20% |
| 114.8 | A | 0.170 | 0.264 | 9.49 | 10.2 | 0.09 | 23.1 | Cl 60%, Ba 20% |
| 115.9 | A | 0.0171 | 0.292 | 2.81 | 3.49 | 0.45 | 7.8 | Cl 56%, Ba 23% |
| 116.0 | A | 0.124 | 0.431 | 8.60 | 6.45 | 0.18 | 14.3 | Cl 75%, Ba 17% |
| 117.9 | A | 0.0047 | 0.0534 | 0.584 | 0.574 | 0.38 | 1.2 | Cl 60%, As 18%, Ba 17% |
| 119.5 | A | 0.0364 | 0.0834 | 2.22 | 2.24 | 0.13 | 4.7 | Cl 67%, As 17% |
| 120.5 | A | 0.0811 | 0.265 | 5.50 | 4.87 | 0.17 | 10.1 | Cl 64%, As 20% |
| 121.9 | A | 0.0024 | 0.104 | 0.837 | 0.974 | 0.60 | 2.0 | Cl 67%, Ba 16% |
| 123.3 | A | 0.0030 | 0.0709 | 0.630 | 1.05 | 0.51 | 2.1 | Cl 68%, Ba 15% |
| 123.8 | A | 0.0097 | 0.195 | 1.80 | 1.69 | 0.48 | 3.3 | Cl 49%, Ba 23%, As 22% |
| 126.3 | A | 0.0026 | 0.583 | 4.20 | 4.59 | 0.71 | 8.7 | Cl 65% |
| 127.1 | A | 0.0056 | 0.349 | 2.70 | 2.52 | 0.63 | 4.7 | Cl 84% |
| 128.7 | A | 0.0007 | 0.0481 | 0.367 | 0.954 | 0.65 | 1.8 | Cl 78% |
| 129.4 | A | 0.0168 | 0.311 | 2.93 | 4.18 | 0.47 | 7.6 | Cl 72%, As 15% |
| 131.1 | A | 0.247 | 0.466 | 14.4 | 10.2 | 0.11 | 18.2 | Cl 63%, As 17% |
| 131.3 | A | 0.0782 | 0.408 | 6.37 | 8.51 | 0.24 | 15.2 | Cl 73% |
| 132.8 | A | 0.0837 | 0.298 | 5.85 | 5.54 | 0.18 | 9.7 | Cl 70%, As 16% |
| 134.4 | A | 0.0101 | 0.188 | 1.77 | 2.51 | 0.47 | 4.3 | Cl 82% |
| 136.5 | A | 0.0409 | 0.386 | 4.54 | 5.17 | 0.34 | 8.6 | Cl 46%, As 34% |
| 137.8 | A | 0.0001 | 0.0435 | 0.311 | 1.24 | 0.72 | 2.0 | Cl 82% |
| 138.5 | A | 0.104 | 0.188 | 5.99 | 4.54 | 0.10 | 7.4 | Cl 70% |
| 140.6 | A | 0.0539 | 0.294 | 4.48 | 6.95 | 0.24 | 11.0 | Cl 85% |
| 140.7 | A | 0.137 | 1.09 | 13.8 | 12.0 | 0.31 | 19.0 | Cl 85% |
| 142.3 | A | 0.0105 | 0.219 | 2.01 | 4.87 | 0.49 | 7.5 | Cl 85% |
| 142.7 | A | 0.0106 | 0.433 | 3.51 | 3.05 | 0.59 | 4.7 | Cl 86% |
| 145.0 | A | 0.0575 | 0.351 | 5.04 | 4.74 | 0.26 | 7.1 | Cl 80% |
| 145.9 | A | 0.0001 | 0.417 | 2.92 | 7.13 | 0.75 | 10.6 | Cl 84% |
| 147.3 | A | 0.122 | 0.987 | 12.4 | 10.3 | 0.31 | 15.0 | Cl 65%, As 21% |
| 147.5 | A | 0.0059 | 0.849 | 6.21 | 7.09 | 0.70 | 10.3 | Cl 50%, As 34% |
| 149.7 | A | 1.01 | 1.13 | 53.4 | 44.4 | 0.07 | 63.0 | Cl 68% |
| 151.2 | A | 0.878 | 1.00 | 46.6 | 42.0 | 0.07 | 58.6 | Cl 71% |
| 153.3 | A | 0.172 | 0.296 | 9.83 | 23.7 | 0.10 | 32.2 | Cl 69% |
| 155.9 | A | 0.790 | 1.13 | 43.5 | 27.2 | 0.08 | 36.0 | Cl 77% |
| 157.6 | A | 0.0619 | 0.605 | 7.02 | 7.33 | 0.35 | 9.5 | Cl 85% |
| 158.0 | A | 0.0589 | 0.295 | 4.72 | 10.8 | 0.23 | 14.0 | Cl 80% |
| 159.9 | A | 0.885 | 0.650 | 44.4 | 31.2 | 0.05 | 39.6 | Cl 63%, As 18% |
| 160.9 | A | 0.519 | 0.640 | 27.9 | 38.6 | 0.07 | 48.5 | Cl 82% |
| 162.8 | A | 0.273 | 0.283 | 14.3 | 34.7 | 0.06 | 42.7 | Cl 82% |
| 163.5 | A | 1.33 | 0.981 | 66.5 | 49.3 | 0.05 | 60.3 | Cl 62%, As 23% |
| 165.1 | A | 0.192 | 0.196 | 10.0 | 9.49 | 0.06 | 11.4 | Cl 75% |
| 165.5 | A | 0.0014 | 0.852 | 6.03 | 7.94 | 0.74 | 9.5 | Cl 82% |
| 167.1 | A | 0.0723 | 0.294 | 5.31 | 6.60 | 0.20 | 7.8 | Cl 77% |
| 167.4 | A | 0.176 | 0.356 | 10.4 | 9.84 | 0.11 | 11.5 | Cl 70%, As 19% |
| 169.9 | A | 0.130 | 3.08 | 27.4 | 19.0 | 0.51 | 21.8 | Cl 66%, As 22% |
| 171.0 | A | 0.0144 | 2.88 | 20.8 | 23.4 | 0.71 | 26.5 | Cl 90% |
| 172.5 | A | 0.0007 | 3.00 | 21.0 | 20.0 | 0.75 | 22.3 | Cl 64%, As 23% |
| 174.0 | A | 0.178 | 0.592 | 12.2 | 12.1 | 0.17 | 13.3 | Cl 84% |
| 175.3 | A | 0.422 | 2.14 | 34.0 | 23.5 | 0.23 | 25.5 | Cl 74% |
| 178.1 | A | 0.0836 | 1.11 | 11.5 | 16.2 | 0.41 | 17.2 | Cl 63%, As 25% |
| 178.6 | A | 0.193 | 2.15 | 23.7 | 23.5 | 0.37 | 24.8 | Cl 81% |
| 181.4 | A | 0.0537 | 2.20 | 17.8 | 17.6 | 0.59 | 18.0 | Cl 73% |
| 181.9 | A | 0.0901 | 1.98 | 17.9 | 15.8 | 0.50 | 16.1 | Cl 84% |
| 183.0 | A | 0.0542 | 0.848 | 8.37 | 13.5 | 0.44 | 13.6 | Cl 60%, As 26% |
| 184.6 | A | 0.116 | 1.59 | 16.3 | 14.0 | 0.41 | 13.9 | Cl 73%, As 16% |
| 185.3 | A | 0.0001 | 1.24 | 8.72 | 9.03 | 0.75 | 8.9 | Cl 81% |
| 187.0 | A | 0.109 | 0.895 | 11.2 | 11.9 | 0.32 | 11.6 | Cl 89% |
| 188.1 | A | 0.198 | 1.46 | 19.1 | 17.8 | 0.30 | 17.2 | Cl 81% |
| 188.7 | A | 0.0798 | 0.297 | 5.67 | 6.96 | 0.19 | 6.7 | Cl 88% |
| 189.5 | A | 0.0905 | 0.391 | 6.81 | 8.75 | 0.21 | 8.4 | Cl 86% |
| 191.1 | A | 0.0306 | 0.345 | 3.79 | 4.23 | 0.38 | 4.0 | Cl 85% |
| 192.4 | A | 0.557 | 1.27 | 33.9 | 21.2 | 0.13 | 19.7 | Cl 35%, As 32%, Mg 30% |
| 192.9 | A | 0.160 | 0.344 | 9.63 | 13.7 | 0.12 | 12.7 | Cl 80% |
| 193.8 | A | 0.0267 | 0.315 | 3.40 | 8.08 | 0.38 | 7.4 | Cl 88% |
| 196.4 | A | 0.0005 | 0.272 | 1.93 | 4.57 | 0.73 | 4.1 | Cl 86% |
| 200.1 | A | 0.0806 | 0.434 | 6.66 | 6.68 | 0.24 | 5.8 | Cl 91% |
| 202.2 | A | 0.0451 | 1.10 | 9.74 | 9.95 | 0.51 | 8.5 | Mg 49%, Cl 24%, As 24% |
| 202.7 | A | 0.0153 | 0.196 | 2.06 | 2.29 | 0.40 | 2.0 | Cl 81% |
| 204.6 | A | 0.0039 | 0.118 | 1.00 | 1.92 | 0.55 | 1.6 | Cl 85% |
| 206.9 | A | 0.0277 | 0.551 | 5.11 | 4.61 | 0.48 | 3.8 | Cl 85% |
| 210.2 | A | 0.0243 | 0.843 | 6.99 | 6.05 | 0.57 | 4.9 | Cl 66%, Mg 17% |
| 213.0 | A | 0.0298 | 2.68 | 20.1 | 16.8 | 0.67 | 13.2 | Cl 42%, Mg 30%, As 23% |
| 215.9 | A | 0.470 | 1.69 | 33.0 | 31.7 | 0.18 | 24.4 | Cl 67%, Mg 18% |
| 217.8 | A | 0.0397 | 1.15 | 9.87 | 11.8 | 0.54 | 9.0 | Mg 72% |
| 227.8 | A | 0.805 | 2.33 | 52.5 | 53.2 | 0.15 | 37.6 | Mg 62%, Cl 24% |
| 232.1 | A | 1.44 | 2.97 | 85.5 | 92.5 | 0.12 | 63.4 | Mg 75%, As 21% |
| 234.8 | A | 0.301 | 5.07 | 49.0 | 45.5 | 0.45 | 30.6 | Mg 60%, As 28% |
| 244.3 | A | 0.239 | 1.61 | 22.0 | 16.1 | 0.28 | 10.2 | Mg 71%, As 26% |
| 251.1 | A | 0.126 | 0.907 | 12.0 | 10.2 | 0.29 | 6.2 | Mg 71%, As 23% |
| 264.6 | A | 0.189 | 0.367 | 11.1 | 9.52 | 0.11 | 5.3 | Mg 73%, As 19% |
| 276.2 | A | 0.0036 | 0.130 | 1.08 | 5.56 | 0.57 | 2.9 | Mg 76%, As 19% |
| 283.3 | A | 0.144 | 6.17 | 49.7 | 32.5 | 0.59 | 16.3 | Mg 74%, As 18% |
| 287.2 | A | 0.0013 | 2.48 | 17.4 | 18.7 | 0.75 | 9.2 | Mg 76%, As 15% |
| 291.0 | A | 0.0068 | 1.06 | 7.72 | 15.5 | 0.70 | 7.5 | Mg 74% |
| 302.8 | A | 0.0200 | 1.08 | 8.45 | 7.83 | 0.62 | 3.6 | Mg 73% |
| 312.8 | A | 0.109 | 0.958 | 11.6 | 12.9 | 0.33 | 5.6 | Mg 49%, Be 27%, Cl 21% |
| 315.5 | A | 0.707 | 1.87 | 44.9 | 46.7 | 0.14 | 19.9 | Be 46%, Mg 35% |
| 324.2 | A | 1.32 | 4.35 | 89.9 | 87.7 | 0.17 | 35.9 | Mg 74% |
| 327.4 | A | 0.0498 | 1.06 | 9.64 | 12.4 | 0.49 | 5.0 | Mg 76%, Cl 21% |
| 335.1 | A | 1.10 | 1.17 | 57.9 | 51.6 | 0.06 | 20.1 | Mg 75%, Cl 18% |
| 344.1 | A | 0.673 | 1.15 | 38.3 | 49.2 | 0.10 | 18.5 | Mg 72%, Cl 22% |
| 357.6 | A | 1.71 | 2.27 | 92.9 | 87.3 | 0.08 | 31.0 | Be 82% |
| 362.0 | A | 0.0195 | 1.41 | 10.8 | 11.4 | 0.65 | 4.0 | Mg 68%, Cl 19% |
| 372.1 | A | 4.61 | 2.59 | 226 | 219 | 0.04 | 73.4 | Mg 75%, Cl 23% |
| 457.1 | A | 0.218 | 2.88 | 29.9 | 29.7 | 0.41 | 7.5 | Be 93%; stretches Be–As |
| 505.8 | A | 0.0032 | 1.52 | 10.8 | 10.2 | 0.73 | 2.2 | Be 91%; stretches Be–As |
| 544.1 | A | 0.0564 | 0.988 | 9.45 | 9.49 | 0.46 | 1.9 | Be 91%; stretches Be–As |
| 654.2 | A | 2.94 | 7.87 | 187 | 187 | 0.14 | 29.2 | Be 96%; stretches Be–As |

The Raman tensors are static ones, which hold for a laser well below the crystal's electronic transitions. On its k-mesh, r²SCAN+rVV10 gives a gap of 2.24 eV and a smallest direct gap of 2.30 eV. The r²SCAN run for the field gives a gap of 2.26 eV on its own mesh. The laser's 2.33 eV is above every gap calculated here, so the crystal is likely to absorb the light and scatter it resonantly.

These gaps are only a guide to where absorption starts, since semilocal functionals tend to make gaps too small, a k-mesh can miss the band edges, and excitons are left out. The modes' frequencies and symmetries don't depend on the laser, but the strengths are those of scattering far from resonance, and a spectrum measured with this laser may have different ones.

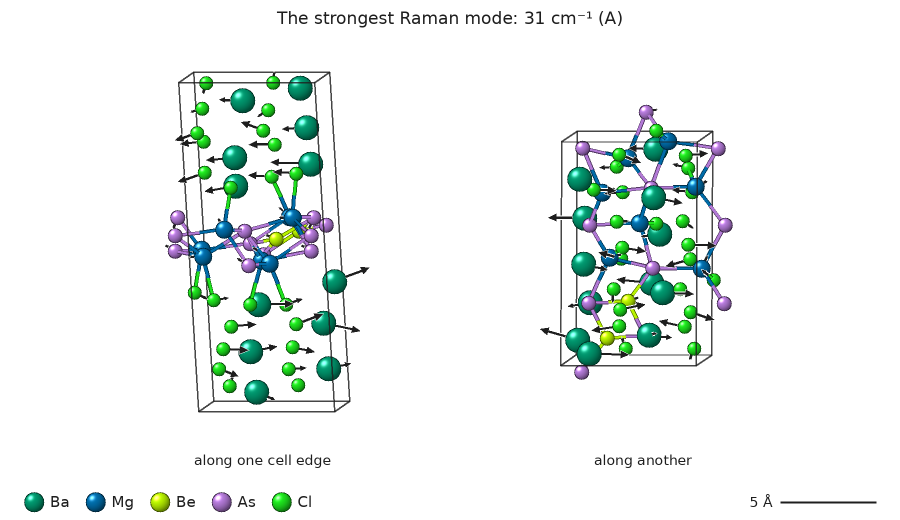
The strongest Raman mode of polymorph F1 of Ba12Mg7Be2As6Cl24, at 31 cm⁻¹ (A). Its kinetic energy and motion: Ba 75%, Cl 23%. The arrows give the atoms' displacements, much enlarged and seen along two edges of the cell. Those under 15% of the largest are left out.

With each line a Lorentzian of 6 cm⁻¹, an assumed width, the spectrum's peaks are as follows, in % of the tallest.

| cm⁻¹ | Height |
| --- | --- |
| 31 | 67.7 |
| 45 | 17.8 |
| 57 | 20.4 |
| 68 | 19.3 |
| 76 | 27.3 |
| 86 | 38.3 |
| 99 | 39.3 |
| 106 | 38.1 |
| 115 | 37.5 |
| 132 | 35.5 |
| 151 | 87.0 |
| 162 | 100.0 |
| 171 | 61.5 |
| 178 | 52.4 |
| 181 | 50.8 |
| 216 | 23.1 |
| 232 | 45.4 |
| 244 | 10.2 |
| 250 | 6.4 |
| 264 | 4.4 |
| 284 | 11.0 |
| 303 | 3.9 |
| 316 | 13.6 |
| 324 | 20.4 |
| 335 | 12.7 |
| 344 | 11.4 |
| 358 | 17.3 |
| 372 | 35.1 |
| 457 | 3.6 |
| 506 | 1.2 |
| 544 | 1.0 |
| 654 | 13.5 |

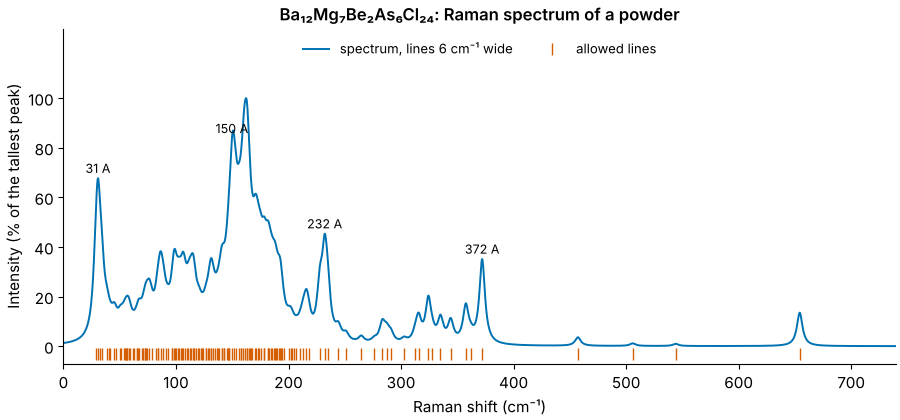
The Stokes Raman spectrum of a powder of polymorph F1 of Ba12Mg7Be2As6Cl24, for a laser at 532 nm and 300 K, with resonance left out, with an assumed width of 6 cm⁻¹. The ticks mark every real line that symmetry allows.

## Error bars

The program's estimate of 0.282 Å² is 2% of the largest slope, 14.5 Å². An area goes as a slope's square, so the strongest lines' areas are within about 4%, and weak lines' less well.

The error bars are numerical, and rounded up. They leave out the functional's own error, which is usually the larger, and all effects of temperature.

```
Our DFT code, r²SCAN, the Raman tensors by third-order perturbation theory: 51 atoms (P1 at rest), 3×2×2 k-points, 500 eV, 36 s on one NVIDIA H100 GPU
```

## Limits

The polarisability is the static one. Widths are assumed, and overtones and longitudinal lines are left out.
